# The vibrations under pressure: Sr2HSN, polymorph S4

The nominal charges in Sr2HSN are Sr +2, H +1, S -2 and N -3.

The modes are from r²SCAN+rVV10, in our DFT code.

Pressure shortens bonds and usually raises their frequencies, and a mode that falls instead may point to a coming distortion. The elastic constants and the atoms' shifts under strain, from strained cells, gave the cell and the atoms for a small pressure of each sign. Each of those cells then had its force constants calculated as the relaxed one had, by displacements of 0.015 Å in r²SCAN+rVV10, in our DFT code.

## The squeezed cell

Its vectors, as rows in Å, are:

```
-3.9932   0.0000   0.0000
 0.0000   0.0000  -5.9591
 0.0000  -7.9750   0.0000
```

It returned this stress in GPa, positive in tension:

```
-0.6865   0.0000   0.0000
 0.0000  -0.6798   0.0000
 0.0000   0.0000  -0.6681
```

So its pressure is +0.6798 GPa from the relaxed cell's -0.0016, at a volume -1.20% from it. The largest force left on an atom is 3.7 meV/Å. Its displaced cells returned these forces in eV/Å, with the shifts in Å:

```
at rest
H1 0.00000 -0.00001 0.00193
H2 0.00000 0.00001 0.00193
N1 0.00000 -0.00110 -0.00057
N2 0.00000 0.00110 -0.00057
S1 0.00000 0.00354 -0.00094
S2 0.00000 -0.00354 -0.00094
Sr1 0.00000 -0.00189 -0.00078
Sr2 0.00000 0.00189 -0.00078
Sr3 0.00000 -0.00266 0.00036
Sr4 0.00000 0.00266 0.00036

H1 moved by -0.00835 0.00000 -0.01246
H1 0.01273 -0.16084 0.37839
H2 0.00037 -0.00007 0.00197
N1 -0.00896 0.16031 -0.35938
N2 -0.00001 0.00256 -0.00108
S1 0.00132 0.00376 -0.00478
S2 0.00030 -0.00147 -0.00102
Sr1 0.00007 -0.00262 -0.00062
Sr2 -0.00541 -0.00066 -0.00540
Sr3 0.00120 -0.00397 -0.00719
Sr4 -0.00161 0.00299 -0.00089

H1 moved by 0.00835 0.00000 0.01246
H1 -0.00649 0.17643 -0.39819
H2 -0.00038 0.00007 0.00189
N1 0.00248 -0.17808 0.38214
N2 0.00001 -0.00038 -0.00008
S1 -0.00133 0.00337 0.00282
S2 -0.00032 -0.00567 -0.00087
Sr1 -0.00007 -0.00114 -0.00094
Sr2 0.00558 0.00448 0.00374
Sr3 -0.00120 -0.00151 0.00796
Sr4 0.00172 0.00243 0.00153

H1 moved by 0.00000 -0.01500 0.00000
H1 0.00000 0.11173 -0.20370
H2 0.00000 0.00106 0.00202
N1 0.00000 -0.10542 0.21606
N2 0.00000 0.00225 0.00222
S1 0.00000 0.00062 -0.00070
S2 0.00000 -0.00276 -0.00132
Sr1 0.00000 -0.00273 -0.00063
Sr2 0.00000 0.00064 -0.00560
Sr3 0.00000 -0.00178 -0.01504
Sr4 0.00000 -0.00361 0.00670

H1 moved by 0.00000 0.01500 0.00000
H1 0.00000 -0.11598 0.20172
H2 0.00000 -0.00104 0.00187
N1 0.00000 0.10715 -0.21155
N2 0.00000 -0.00003 -0.00330
S1 0.00000 0.00654 -0.00132
S2 0.00000 -0.00417 -0.00059
Sr1 0.00000 -0.00113 -0.00092
Sr2 0.00000 0.00313 0.00406
Sr3 0.00000 -0.00338 0.01598
Sr4 0.00000 0.00890 -0.00595

N1 moved by -0.00835 0.00000 -0.01246
H1 -0.00232 0.18577 -0.38088
H2 -0.00002 -0.00229 0.00145
N1 0.02754 -0.18930 0.44719
N2 -0.00025 0.00583 -0.01065
S1 -0.00280 0.00247 -0.00977
S2 -0.00352 -0.00620 0.00170
Sr1 0.00011 -0.00128 0.00010
Sr2 -0.00452 0.00105 -0.00986
Sr3 -0.00467 -0.00007 -0.03017
Sr4 -0.00954 0.00403 -0.00909

N1 moved by 0.00835 0.00000 0.01246
H1 0.00911 -0.16996 0.36066
H2 0.00000 0.00226 0.00244
N1 -0.03391 0.17166 -0.42701
N2 0.00024 -0.00371 0.00942
S1 0.00277 0.00473 0.00777
S2 0.00348 -0.00090 -0.00362
Sr1 -0.00012 -0.00246 -0.00165
Sr2 0.00458 0.00308 0.00819
Sr3 0.00443 -0.00574 0.03425
Sr4 0.00941 0.00105 0.00958

N1 moved by 0.00000 -0.01500 0.00000
H1 0.00000 -0.10817 0.20246
H2 0.00000 0.00116 0.00017
N1 0.00000 0.17342 -0.21455
N2 0.00000 -0.00351 -0.00634
S1 0.00000 0.00391 -0.00106
S2 0.00000 -0.03366 0.00137
Sr1 0.00000 0.00861 0.00005
Sr2 0.00000 -0.00628 -0.00089
Sr3 0.00000 -0.02234 0.02330
Sr4 0.00000 -0.01312 -0.00452

N1 moved by 0.00000 0.01500 0.00000
H1 0.00000 0.10439 -0.20430
H2 0.00000 -0.00112 0.00369
N1 0.00000 -0.17208 0.21935
N2 0.00000 0.00575 0.00517
S1 0.00000 0.00309 -0.00094
S2 0.00000 0.02670 -0.00324
Sr1 0.00000 -0.01239 -0.00158
Sr2 0.00000 0.01121 -0.00080
Sr3 0.00000 0.01708 -0.02217
Sr4 0.00000 0.01739 0.00482

S1 moved by -0.00835 0.00000 -0.01246
H1 0.00131 0.00025 -0.00184
H2 0.00031 0.00032 0.00185
N1 -0.00276 -0.00122 -0.00933
N2 -0.00351 -0.00083 0.00207
S1 0.03248 0.01157 0.06127
S2 -0.00136 -0.00378 -0.00817
Sr1 -0.01202 -0.00092 -0.00520
Sr2 -0.00144 0.00172 -0.03562
Sr3 -0.01280 -0.00730 -0.00611
Sr4 -0.00020 0.00019 0.00107

S1 moved by 0.00835 0.00000 0.01246
H1 -0.00134 -0.00027 0.00578
H2 -0.00031 -0.00029 0.00198
N1 0.00280 -0.00111 0.00820
N2 0.00349 0.00301 -0.00322
S1 -0.03212 -0.00447 -0.06334
S2 0.00136 -0.00322 0.00629
Sr1 0.01201 -0.00252 0.00365
Sr2 0.00141 0.00214 0.03423
Sr3 0.01249 0.00159 0.00672
Sr4 0.00020 0.00515 -0.00028

S1 moved by 0.00000 -0.01500 0.00000
H1 0.00000 -0.00298 0.00217
H2 0.00000 0.00071 -0.00058
N1 0.00000 -0.00062 -0.00193
N2 0.00000 -0.02909 0.00262
S1 0.00000 0.09211 0.00897
S2 0.00000 -0.00891 -0.00060
Sr1 0.00000 -0.02590 -0.00047
Sr2 0.00000 -0.01320 -0.00084
Sr3 0.00000 -0.02895 -0.00883
Sr4 0.00000 0.01684 -0.00050

S1 moved by 0.00000 0.01500 0.00000
H1 0.00000 0.00294 0.00170
H2 0.00000 -0.00070 0.00447
N1 0.00000 -0.00145 0.00079
N2 0.00000 0.03127 -0.00376
S1 0.00000 -0.08515 -0.01035
S2 0.00000 0.00177 -0.00128
Sr1 0.00000 0.02358 -0.00109
Sr2 0.00000 0.01695 -0.00076
Sr3 0.00000 0.02233 0.00909
Sr4 0.00000 -0.01152 0.00119

Sr1 moved by -0.00835 0.00000 -0.01246
H1 0.00007 0.00010 0.00210
H2 -0.00562 0.00408 -0.00261
N1 0.00011 -0.00042 0.00028
N2 -0.00451 0.00129 -0.00963
S1 -0.01202 0.00367 -0.00538
S2 -0.00142 -0.00346 -0.03596
Sr1 0.02875 -0.00050 0.07062
Sr2 -0.00286 0.00188 -0.01322
Sr3 0.00090 -0.00024 0.00171
Sr4 -0.00339 -0.00639 -0.00792

Sr1 moved by 0.00835 0.00000 0.01246
H1 -0.00007 -0.00014 0.00177
H2 0.00537 -0.00394 0.00653
N1 -0.00011 -0.00177 -0.00148
N2 0.00459 0.00122 0.00842
S1 0.01202 0.00316 0.00348
S2 0.00143 -0.00353 0.03390
Sr1 -0.02871 -0.00342 -0.07200
Sr2 0.00287 0.00165 0.01167
Sr3 -0.00089 -0.00515 -0.00090
Sr4 0.00350 0.01193 0.00859

Sr1 moved by 0.00000 -0.01500 0.00000
H1 0.00000 -0.00081 0.00105
H2 0.00000 -0.00126 0.00505
N1 0.00000 0.00940 0.00014
N2 0.00000 -0.00706 0.00063
S1 0.00000 -0.02197 0.00003
S2 0.00000 -0.01865 -0.00066
Sr1 0.00000 0.09932 0.00097
Sr2 0.00000 -0.00245 -0.00092
Sr3 0.00000 -0.04612 0.00506
Sr4 0.00000 -0.01041 -0.01134

Sr1 moved by 0.00000 0.01500 0.00000
H1 0.00000 0.00081 0.00280
H2 0.00000 0.00124 -0.00109
N1 0.00000 -0.01161 -0.00125
N2 0.00000 0.01043 -0.00185
S1 0.00000 0.02751 -0.00189
S2 0.00000 0.01150 -0.00116
Sr1 0.00000 -0.10286 -0.00254
Sr2 0.00000 0.00635 -0.00065
Sr3 0.00000 0.04099 -0.00448
Sr4 0.00000 0.01564 0.01212

Sr3 moved by -0.00835 0.00000 -0.01246
H1 0.00122 -0.01287 -0.00564
H2 -0.00167 -0.00527 0.00074
N1 -0.00447 0.01811 -0.03445
N2 -0.00938 0.00474 -0.00983
S1 -0.01251 -0.00371 -0.00739
S2 -0.00021 -0.00283 -0.00028
Sr1 0.00089 0.00212 0.00050
Sr2 -0.00349 0.01175 -0.00905
Sr3 0.03587 -0.01349 0.09198
Sr4 -0.00625 0.00145 -0.02657

Sr3 moved by 0.00835 0.00000 0.01246
H1 -0.00119 0.01290 0.00950
H2 0.00166 0.00524 0.00315
N1 0.00463 -0.01968 0.02999
N2 0.00958 -0.00301 0.00882
S1 0.01278 0.01118 0.00545
S2 0.00020 -0.00423 -0.00165
Sr1 -0.00090 -0.00581 -0.00211
Sr2 0.00340 -0.00776 0.00747
Sr3 -0.03645 0.00762 -0.08783
Sr4 0.00628 0.00357 0.02721

Sr3 moved by 0.00000 -0.01500 0.00000
H1 0.00000 0.00075 0.00041
H2 0.00000 -0.00626 0.00156
N1 0.00000 -0.02081 0.00289
N2 0.00000 -0.01465 -0.00213
S1 0.00000 -0.02140 -0.00607
S2 0.00000 0.01065 0.00209
Sr1 0.00000 -0.04556 0.00223
Sr2 0.00000 -0.01120 0.01018
Sr3 0.00000 0.10207 -0.01279
Sr4 0.00000 0.00642 0.00164

Sr3 moved by 0.00000 0.01500 0.00000
H1 0.00000 -0.00084 0.00337
H2 0.00000 0.00625 0.00223
N1 0.00000 0.01861 -0.00394
N2 0.00000 0.01586 0.00147
S1 0.00000 0.02987 0.00463
S2 0.00000 -0.01772 -0.00388
Sr1 0.00000 0.04156 -0.00369
Sr2 0.00000 0.01486 -0.01188
Sr3 0.00000 -0.10763 0.01260
Sr4 0.00000 -0.00081 -0.00090
```

## The stretched cell

Its vectors, as rows in Å, are:

```
-4.0198   0.0000   0.0000
 0.0000   0.0000  -6.0163
 0.0000  -8.0372   0.0000
```

It returned this stress in GPa, positive in tension:

```
0.6390  0.0000  0.0000
0.0000  0.6453  0.0000
0.0000  0.0000  0.6561
```

So its pressure is -0.6452 GPa from the relaxed cell's -0.0016, at a volume +1.20% from it. The largest force left on an atom is 3.7 meV/Å. Its displaced cells returned these forces in eV/Å, with the shifts in Å:

```
at rest
H1 0.00000 0.00024 0.00191
H2 0.00000 -0.00024 0.00191
N1 0.00000 -0.00131 -0.00067
N2 0.00000 0.00131 -0.00067
S1 0.00000 0.00356 -0.00093
S2 0.00000 -0.00356 -0.00093
Sr1 0.00000 -0.00190 -0.00078
Sr2 0.00000 0.00190 -0.00078
Sr3 0.00000 -0.00271 0.00048
Sr4 0.00000 0.00271 0.00048

H1 moved by -0.00833 0.00000 -0.01247
H1 0.01242 -0.15527 0.38280
H2 0.00038 -0.00037 0.00197
N1 -0.00885 0.15448 -0.36510
N2 -0.00002 0.00272 -0.00131
S1 0.00125 0.00375 -0.00472
S2 0.00030 -0.00153 -0.00102
Sr1 0.00006 -0.00265 -0.00064
Sr2 -0.00504 -0.00061 -0.00537
Sr3 0.00108 -0.00374 -0.00573
Sr4 -0.00158 0.00322 -0.00087

H1 moved by 0.00833 0.00000 0.01247
H1 -0.00612 0.17101 -0.40357
H2 -0.00038 -0.00012 0.00186
N1 0.00233 -0.17232 0.38855
N2 0.00001 -0.00014 -0.00008
S1 -0.00127 0.00341 0.00278
S2 -0.00032 -0.00563 -0.00085
Sr1 -0.00006 -0.00113 -0.00091
Sr2 0.00520 0.00445 0.00372
Sr3 -0.00109 -0.00182 0.00677
Sr4 0.00169 0.00229 0.00173

H1 moved by 0.00000 -0.01500 0.00000
H1 0.00000 0.10303 -0.19642
H2 0.00000 0.00087 0.00206
N1 0.00000 -0.09717 0.20782
N2 0.00000 0.00241 0.00218
S1 0.00000 0.00092 -0.00093
S2 0.00000 -0.00266 -0.00137
Sr1 0.00000 -0.00272 -0.00066
Sr2 0.00000 0.00062 -0.00533
Sr3 0.00000 -0.00178 -0.01420
Sr4 0.00000 -0.00350 0.00685

H1 moved by 0.00000 0.01500 0.00000
H1 0.00000 -0.10706 0.19542
H2 0.00000 -0.00135 0.00177
N1 0.00000 0.09878 -0.20456
N2 0.00000 0.00023 -0.00346
S1 0.00000 0.00627 -0.00108
S2 0.00000 -0.00431 -0.00052
Sr1 0.00000 -0.00114 -0.00089
Sr2 0.00000 0.00316 0.00377
Sr3 0.00000 -0.00349 0.01540
Sr4 0.00000 0.00890 -0.00587

N1 moved by -0.00833 0.00000 -0.01247
H1 -0.00219 0.17965 -0.38740
H2 -0.00002 -0.00262 0.00128
N1 0.02421 -0.18315 0.45350
N2 -0.00028 0.00603 -0.01077
S1 -0.00261 0.00206 -0.00935
S2 -0.00328 -0.00611 0.00170
Sr1 0.00010 -0.00128 0.00005
Sr2 -0.00341 0.00108 -0.00993
Sr3 -0.00470 -0.00039 -0.03019
Sr4 -0.00781 0.00472 -0.00888

N1 moved by 0.00833 0.00000 0.01247
H1 0.00899 -0.16370 0.36622
H2 0.00001 0.00209 0.00254
N1 -0.03060 0.16542 -0.43260
N2 0.00027 -0.00350 0.00935
S1 0.00259 0.00515 0.00738
S2 0.00324 -0.00102 -0.00359
Sr1 -0.00010 -0.00249 -0.00160
Sr2 0.00346 0.00306 0.00825
Sr3 0.00447 -0.00549 0.03447
Sr4 0.00769 0.00048 0.00959

N1 moved by 0.00000 -0.01500 0.00000
H1 0.00000 -0.09976 0.19579
H2 0.00000 0.00086 0.00019
N1 0.00000 0.16014 -0.20753
N2 0.00000 -0.00315 -0.00641
S1 0.00000 0.00382 -0.00121
S2 0.00000 -0.03305 0.00128
Sr1 0.00000 0.00829 0.00000
Sr2 0.00000 -0.00446 -0.00093
Sr3 0.00000 -0.02209 0.02234
Sr4 0.00000 -0.01060 -0.00351

N1 moved by 0.00000 0.01500 0.00000
H1 0.00000 0.09619 -0.19667
H2 0.00000 -0.00133 0.00362
N1 0.00000 -0.15896 0.21110
N2 0.00000 0.00581 0.00504
S1 0.00000 0.00321 -0.00077
S2 0.00000 0.02605 -0.00313
Sr1 0.00000 -0.01209 -0.00153
Sr2 0.00000 0.00934 -0.00078
Sr3 0.00000 0.01673 -0.02096
Sr4 0.00000 0.01504 0.00408

S1 moved by -0.00833 0.00000 -0.01247
H1 0.00125 0.00030 -0.00180
H2 0.00031 0.00012 0.00180
N1 -0.00258 -0.00155 -0.00904
N2 -0.00327 -0.00053 0.00198
S1 0.03043 0.01112 0.05575
S2 -0.00137 -0.00382 -0.00826
Sr1 -0.01098 -0.00099 -0.00561
Sr2 -0.00181 0.00160 -0.02974
Sr3 -0.01177 -0.00662 -0.00622
Sr4 -0.00020 0.00037 0.00116

S1 moved by 0.00833 0.00000 0.01247
H1 -0.00127 0.00018 0.00569
H2 -0.00031 -0.00058 0.00199
N1 0.00261 -0.00119 0.00770
N2 0.00325 0.00312 -0.00334
S1 -0.03008 -0.00399 -0.05776
S2 0.00137 -0.00321 0.00640
Sr1 0.01097 -0.00248 0.00406
Sr2 0.00178 0.00226 0.02834
Sr3 0.01148 0.00082 0.00706
Sr4 0.00021 0.00506 -0.00013

S1 moved by 0.00000 -0.01500 0.00000
H1 0.00000 -0.00245 0.00212
H2 0.00000 0.00058 -0.00055
N1 0.00000 -0.00094 -0.00254
N2 0.00000 -0.02826 0.00238
S1 0.00000 0.08740 0.00839
S2 0.00000 -0.00880 -0.00056
Sr1 0.00000 -0.02350 -0.00040
Sr2 0.00000 -0.01367 -0.00072
Sr3 0.00000 -0.02688 -0.00775
Sr4 0.00000 0.01653 -0.00036

S1 moved by 0.00000 0.01500 0.00000
H1 0.00000 0.00290 0.00171
H2 0.00000 -0.00107 0.00439
N1 0.00000 -0.00155 0.00118
N2 0.00000 0.03085 -0.00373
S1 0.00000 -0.08041 -0.00978
S2 0.00000 0.00164 -0.00130
Sr1 0.00000 0.02109 -0.00116
Sr2 0.00000 0.01744 -0.00087
Sr3 0.00000 0.02021 0.00828
Sr4 0.00000 -0.01111 0.00128

Sr1 moved by -0.00833 0.00000 -0.01247
H1 0.00006 0.00033 0.00205
H2 -0.00523 0.00360 -0.00261
N1 0.00010 -0.00067 0.00012
N2 -0.00339 0.00151 -0.00979
S1 -0.01097 0.00375 -0.00577
S2 -0.00179 -0.00358 -0.03005
Sr1 0.02621 -0.00041 0.06437
Sr2 -0.00265 0.00187 -0.01239
Sr3 0.00093 -0.00044 0.00170
Sr4 -0.00326 -0.00596 -0.00763

Sr1 moved by 0.00833 0.00000 0.01247
H1 -0.00006 0.00013 0.00178
H2 0.00501 -0.00398 0.00646
N1 -0.00010 -0.00193 -0.00154
N2 0.00348 0.00140 0.00842
S1 0.01098 0.00312 0.00389
S2 0.00180 -0.00346 0.02804
Sr1 -0.02619 -0.00351 -0.06576
Sr2 0.00265 0.00169 0.01084
Sr3 -0.00092 -0.00504 -0.00067
Sr4 0.00336 0.01159 0.00855

Sr1 moved by 0.00000 -0.01500 0.00000
H1 0.00000 -0.00055 0.00100
H2 0.00000 -0.00154 0.00498
N1 0.00000 0.00889 0.00006
N2 0.00000 -0.00503 0.00051
S1 0.00000 -0.01947 -0.00002
S2 0.00000 -0.01915 -0.00051
Sr1 0.00000 0.09343 0.00107
Sr2 0.00000 -0.00214 -0.00089
Sr3 0.00000 -0.04478 0.00494
Sr4 0.00000 -0.00966 -0.01111

Sr1 moved by 0.00000 0.01500 0.00000
H1 0.00000 0.00103 0.00283
H2 0.00000 0.00101 -0.00110
N1 0.00000 -0.01150 -0.00140
N2 0.00000 0.00877 -0.00188
S1 0.00000 0.02512 -0.00182
S2 0.00000 0.01197 -0.00130
Sr1 0.00000 -0.09700 -0.00265
Sr2 0.00000 0.00605 -0.00067
Sr3 0.00000 0.03956 -0.00413
Sr4 0.00000 0.01499 0.01213

Sr3 moved by -0.00833 0.00000 -0.01247
H1 0.00110 -0.01204 -0.00436
H2 -0.00164 -0.00555 0.00062
N1 -0.00451 0.01700 -0.03464
N2 -0.00766 0.00424 -0.00984
S1 -0.01150 -0.00293 -0.00759
S2 -0.00021 -0.00286 -0.00031
Sr1 0.00092 0.00192 0.00038
Sr2 -0.00335 0.01167 -0.00888
Sr3 0.03269 -0.01284 0.08980
Sr4 -0.00584 0.00140 -0.02516

Sr3 moved by 0.00833 0.00000 0.01247
H1 -0.00107 0.01258 0.00814
H2 0.00163 0.00503 0.00323
N1 0.00466 -0.01902 0.03002
N2 0.00784 -0.00207 0.00863
S1 0.01175 0.01040 0.00569
S2 0.00020 -0.00423 -0.00159
Sr1 -0.00093 -0.00562 -0.00199
Sr2 0.00327 -0.00766 0.00729
Sr3 -0.03323 0.00689 -0.08545
Sr4 0.00588 0.00372 0.02603

Sr3 moved by 0.00000 -0.01500 0.00000
H1 0.00000 0.00107 0.00069
H2 0.00000 -0.00645 0.00133
N1 0.00000 -0.02073 0.00245
N2 0.00000 -0.01199 -0.00302
S1 0.00000 -0.01932 -0.00520
S2 0.00000 0.01027 0.00194
Sr1 0.00000 -0.04417 0.00204
Sr2 0.00000 -0.01048 0.00970
Sr3 0.00000 0.09586 -0.01181
Sr4 0.00000 0.00595 0.00187

Sr3 moved by 0.00000 0.01500 0.00000
H1 0.00000 -0.00065 0.00302
H2 0.00000 0.00595 0.00243
N1 0.00000 0.01811 -0.00369
N2 0.00000 0.01366 0.00210
S1 0.00000 0.02776 0.00375
S2 0.00000 -0.01737 -0.00370
Sr1 0.00000 0.04016 -0.00350
Sr2 0.00000 0.01416 -0.01140
Sr3 0.00000 -0.10153 0.01191
Sr4 0.00000 -0.00026 -0.00091
```

## The modes' shifts

Each relaxed mode's eigenvector was applied to the two cells' dynamical matrices, which gives its frequency in each to first order and keeps the modes paired. The bulk modulus from the two cells is 1.3249/0.02400 = 55.2 GPa. For the highest mode the slope is (3280.66 − 3275.19)/1.3249 = 4.13 cm⁻¹ per GPa, and its Grüneisen parameter, the modulus times the slope over the frequency, is 55.2 × 4.13/3278.6 = 0.07. An error bar is half the difference between the slopes from squeezing and from stretching, so it holds both the noise and the curvature.

| cm⁻¹ | Symmetry | Squeezed | Stretched | Slope (cm⁻¹ per GPa) | Grüneisen parameter | Kinetic energy and motion |
| --- | --- | --- | --- | --- | --- | --- |
| 70.87 | A1 | 70.88 | 70.87 | 0.01 ± 0.02 | 0.01 | Sr 84% |
| 82.49 | A2 | 82.64 | 82.35 | 0.22 ± 0.01 | 0.14 | Sr 87% |
| 99.92 | B1 | 102.24 | 97.62 | 3.49 ± 0.07 | 1.93 | Sr 99% |
| 105.67 | B2 | 106.04 | 105.34 | 0.53 ± 0.01 | 0.28 | Sr 84% |
| 110.75 | A2 | 113.21 | 108.33 | 3.69 ± 0.07 | 1.84 | Sr 95% |
| 121.47 | A1 | 121.80 | 121.13 | 0.51 ± 0.03 | 0.23 | Sr 91% |
| 152.20 | B2 | 153.84 | 150.65 | 2.41 ± 0.01 | 0.87 | Sr 99% |
| 159.62 | A1 | 162.02 | 157.24 | 3.61 ± 0.08 | 1.25 | Sr 97% |
| 171.89 | B2 | 174.01 | 169.82 | 3.16 ± 0.05 | 1.01 | Sr 92% |
| 185.21 | B1 | 188.45 | 181.99 | 4.87 ± 0.12 | 1.45 | S 83%, Sr 16% |
| 192.82 | A2 | 196.10 | 189.55 | 4.95 ± 0.12 | 1.42 | S 86% |
| 196.77 | B2 | 201.15 | 192.43 | 6.58 ± 0.15 | 1.85 | S 68%, Sr 21% |
| 197.56 | A1 | 202.72 | 192.53 | 7.69 ± 0.11 | 2.15 | S 70%, Sr 22% |
| 219.54 | A1 | 224.99 | 214.19 | 8.15 ± 0.14 | 2.05 | S 70%, Sr 15% |
| 223.82 | B2 | 229.64 | 218.12 | 8.69 ± 0.15 | 2.14 | S 79%, Sr 17% |
| 244.66 | A2 | 252.67 | 236.73 | 12.02 ± 0.26 | 2.71 | N 93%; shifts NH groups |
| 249.38 | B1 | 257.30 | 241.56 | 11.87 ± 0.24 | 2.63 | N 89%; shifts NH groups |
| 290.88 | A1 | 292.32 | 289.79 | 1.91 ± 0.22 | 0.36 | N 75%; shifts NH groups |
| 317.63 | A1 | 322.34 | 313.06 | 7.01 ± 0.09 | 1.22 | N 73%; shifts NH groups |
| 317.68 | B2 | 322.60 | 312.87 | 7.35 ± 0.11 | 1.28 | N 72%, S 20%; shifts NH groups |
| 355.90 | B2 | 355.80 | 356.15 | -0.26 ± 0.12 | -0.04 | N 89%; shifts NH groups |
| 551.45 | A2 | 557.00 | 546.93 | 7.60 ± 0.59 | 0.76 | H 95%; turns NH groups |
| 572.34 | B1 | 577.44 | 568.23 | 6.96 ± 0.58 | 0.67 | H 96%; turns NH groups |
| 626.61 | A1 | 638.23 | 617.23 | 15.85 ± 1.28 | 1.40 | H 89%; turns NH groups |
| 637.59 | B2 | 649.05 | 628.44 | 15.56 ± 1.35 | 1.35 | H 95%; turns NH groups |
| 3278.16 | A1 | 3280.26 | 3274.75 | 4.16 ± 1.11 | 0.07 | H 93%; stretches N–H |
| 3278.58 | B2 | 3280.66 | 3275.19 | 4.13 ± 1.10 | 0.07 | H 93%; stretches N–H |

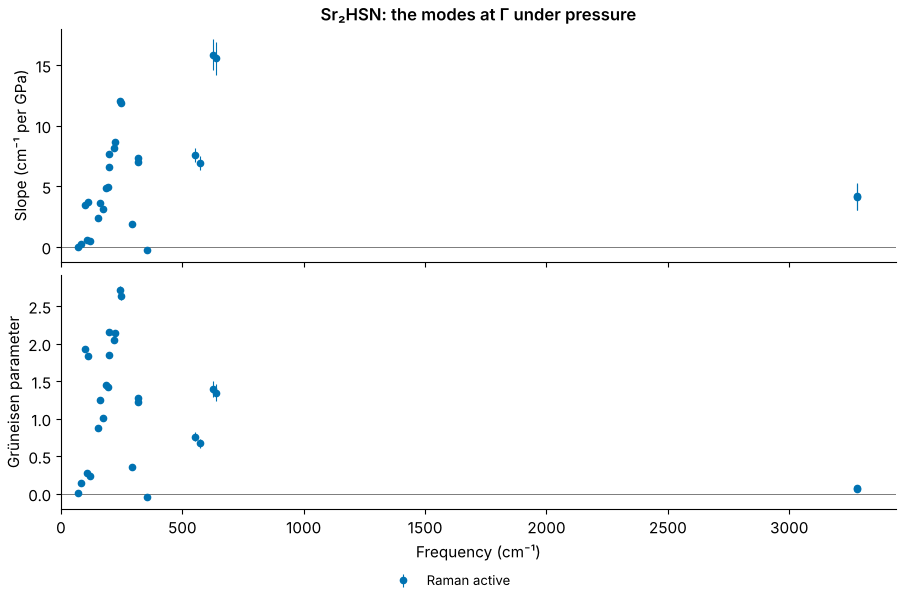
The slope with pressure (top) and the Grüneisen parameter (bottom) of each mode at Γ of polymorph S4 of Sr2HSN. An error bar is half the difference between the slopes from squeezing and from stretching.

The error bars are numerical, and rounded up. They leave out the functional's own error, which is usually the larger, and all effects of temperature.

```
Our DFT code, r²SCAN+rVV10, the forces in the squeezed cell: 10 atoms (Pmn2_1 at rest), 6×4×3 k-points, 500 eV, 19 s (median of 6 runs) on 16 CPU threads (Intel(R) Xeon(R) Processor)
Our DFT code, r²SCAN+rVV10, the forces in the squeezed cell: 10 atoms (Pmn2_1 at rest), 6×4×3 k-points, 500 eV, 27 s (median of 15 runs) on 16 CPU threads (Intel(R) Xeon(R) Processor @ 2.50GHz)
Our DFT code, r²SCAN+rVV10, the forces in the stretched cell: 10 atoms (Pmn2_1 at rest), 6×4×3 k-points, 500 eV, 28 s (median of 16 runs) on 16 CPU threads (Intel(R) Xeon(R) Processor @ 2.50GHz)
Our DFT code, r²SCAN+rVV10, the forces in the stretched cell: 10 atoms (Pmn2_1 at rest), 6×4×3 k-points, 500 eV, 20 s (median of 5 runs) on 16 CPU threads (Intel(R) Xeon(R) Processor)
```

Further known sources of error: the size of the finite steps or strains.
